# Thermoelectric transport: Sr6Ti3Ge2RuO18, polymorph F1

The bands are VASP's, in r²SCAN, with a Hubbard U where the polymorph has one.

The nominal charges in Sr6Ti3Ge2RuO18 are Sr +2, Ti +4, Ge +4, Ru +4 and O -2.

## Thermoelectric transport in Sr6Ti3Ge2RuO18 (F1)

The values are those of one ordering, F1-2, which stands for 48% of the polymorph at 300 K. The other orderings are left out, and so is the scattering by disorder. The bands, and any rates of scattering, are those of the calculation of the carriers.

### From the bands alone

The Seebeck coefficient S is the mean entropy that a carrier takes with it, over its charge. It depends on how the time between collisions changes with energy, and not on its size, so with few carriers, all of one kind, the bands nearly settle it. Rigid bands are filled to each doping. Two simple models show how much it hangs on the scattering: one time for all carriers, and a rate in proportion to the density of states, as sound waves give. σ/τ is the conductivity for each second of that one time. A mean S is tr(σS)/tr σ, in which each direction counts by its conductivity, so off-diagonal terms can put it outside the three entries shown. The second model's rate can turn the sign of S, which is that model's doing and no prediction. Where heat excites about as many carriers as the doping gives, electrons and holes cancel in S, which then hangs on the gap and on the ratio of their times.

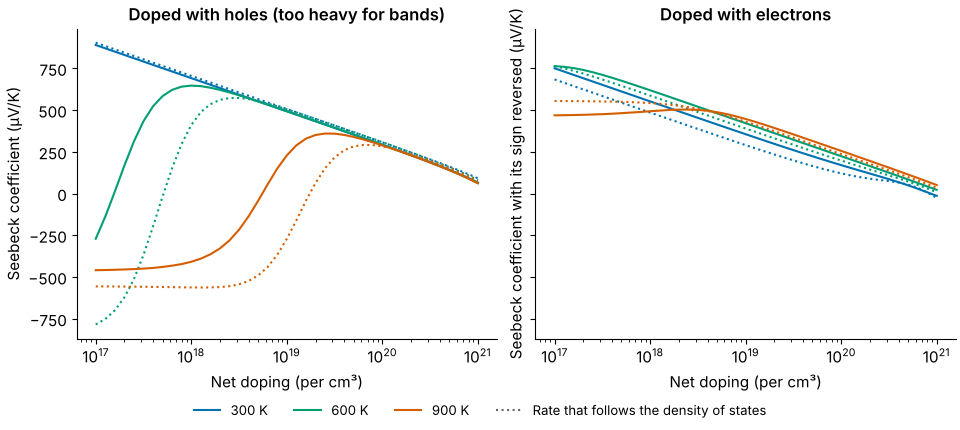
The Seebeck coefficient of Sr6Ti3Ge2RuO18 (F1) from its bands alone, for grains side by side. Solid lines give every carrier the same time between collisions, and dotted ones a rate of scattering in proportion to the density of states. Where the carriers are too heavy for bands, the values are only formal.

With holes, which are too heavy for band transport, so that these are formal values, BoltzTraP2's sums give the following, with S in μV/K:

| T (K) | Net doping per cm³ | Fermi level into the band (eV) | S xx | S yy | S zz | Mean S | Mean S in the second model | σ/τ (S/(m s)) |
| --- | --- | --- | --- | --- | --- | --- | --- | --- |
| 300 | 10¹⁷ | −0.238 | +899 | +887 | +891 | +890 | +903 | 1.83×10¹⁴ |
| 300 | 3×10¹⁷ | −0.210 | +804 | +792 | +796 | +795 | +809 | 5.50×10¹⁴ |
| 300 | 10¹⁸ | −0.179 | +701 | +689 | +692 | +691 | +705 | 1.83×10¹⁵ |
| 300 | 3×10¹⁸ | −0.150 | +606 | +594 | +598 | +597 | +610 | 5.50×10¹⁵ |
| 300 | 10¹⁹ | −0.119 | +502 | +490 | +494 | +493 | +506 | 1.83×10¹⁶ |
| 300 | 3×10¹⁹ | −0.090 | +407 | +395 | +398 | +398 | +411 | 5.46×10¹⁶ |
| 300 | 10²⁰ | −0.058 | +302 | +289 | +293 | +292 | +307 | 1.78×10¹⁷ |
| 300 | 3×10²⁰ | −0.027 | +204 | +189 | +193 | +192 | +209 | 5.05×10¹⁷ |
| 300 | 10²¹ | +0.015 | +83 | +61 | +65 | +66 | +91 | 1.31×10¹⁸ |
| 600 | 10¹⁷ | −0.490 | −60 | +66 | +149 | −271 | −784 | 3.49×10¹⁴ |
| 600 | 3×10¹⁷ | −0.442 | +369 | +584 | +478 | +407 | −402 | 4.13×10¹⁴ |
| 600 | 10¹⁸ | −0.381 | +638 | +668 | +647 | +647 | +410 | 1.08×10¹⁵ |
| 600 | 3×10¹⁸ | −0.325 | +599 | +593 | +592 | +592 | +573 | 3.16×10¹⁵ |
| 600 | 10¹⁹ | −0.262 | +501 | +491 | +493 | +493 | +505 | 1.05×10¹⁶ |
| 600 | 3×10¹⁹ | −0.205 | +407 | +396 | +398 | +398 | +413 | 3.13×10¹⁶ |
| 600 | 10²⁰ | −0.141 | +301 | +290 | +292 | +293 | +308 | 1.02×10¹⁷ |
| 600 | 3×10²⁰ | −0.080 | +201 | +190 | +192 | +192 | +208 | 2.87×10¹⁷ |
| 600 | 10²¹ | 0.000 | +73 | +60 | +62 | +63 | +82 | 7.30×10¹⁷ |
| 900 | 10¹⁷ | −0.536 | −217 | −276 | −121 | −459 | −556 | 1.23×10¹⁶ |
| 900 | 3×10¹⁷ | −0.532 | −205 | −257 | −107 | −450 | −558 | 1.18×10¹⁶ |
| 900 | 10¹⁸ | −0.517 | −165 | −180 | −56 | −409 | −562 | 1.04×10¹⁶ |
| 900 | 3×10¹⁸ | −0.481 | −64 | +53 | +53 | −233 | −547 | 8.20×10¹⁵ |
| 900 | 10¹⁹ | −0.405 | +205 | +370 | +264 | +228 | −272 | 9.56×10¹⁵ |
| 900 | 3×10¹⁹ | −0.321 | +352 | +380 | +357 | +360 | +204 | 2.25×10¹⁶ |
| 900 | 10²⁰ | −0.226 | +294 | +289 | +288 | +288 | +282 | 7.11×10¹⁶ |
| 900 | 3×10²⁰ | −0.135 | +198 | +189 | +190 | +191 | +202 | 1.99×10¹⁷ |
| 900 | 10²¹ | −0.016 | +69 | +59 | +61 | +62 | +76 | 5.00×10¹⁷ |

With four different tenths of the k-points left out of the fit, the mean S at 300 K and 10¹⁹ holes per cm³ is +493.0, +492.9, +492.6 and +492.6.

With electrons, BoltzTraP2's sums give the following, with S in μV/K:

| T (K) | Net doping per cm³ | Fermi level into the band (eV) | S xx | S yy | S zz | Mean S | Mean S in the second model | σ/τ (S/(m s)) |
| --- | --- | --- | --- | --- | --- | --- | --- | --- |
| 300 | 10¹⁷ | −0.163 | −714 | −707 | −757 | −750 | −683 | 1.51×10¹⁵ |
| 300 | 3×10¹⁷ | −0.135 | −619 | −612 | −662 | −656 | −589 | 4.53×10¹⁵ |
| 300 | 10¹⁸ | −0.104 | −515 | −508 | −558 | −552 | −485 | 1.51×10¹⁶ |
| 300 | 3×10¹⁸ | −0.075 | −421 | −414 | −464 | −458 | −391 | 4.52×10¹⁶ |
| 300 | 10¹⁹ | −0.043 | −318 | −311 | −362 | −355 | −290 | 1.49×10¹⁷ |
| 300 | 3×10¹⁹ | −0.012 | −225 | −217 | −270 | −264 | −202 | 4.36×10¹⁷ |
| 300 | 10²⁰ | +0.027 | −125 | −116 | −175 | −170 | −121 | 1.34×10¹⁸ |
| 300 | 3×10²⁰ | +0.075 | −38 | −21 | −92 | −90 | −76 | 3.34×10¹⁸ |
| 300 | 10²¹ | +0.177 | −79 | +31 | −39 | +14 | +26 | 5.62×10¹⁸ |
| 600 | 10¹⁷ | −0.382 | −608 | −681 | −569 | −763 | −763 | 1.20×10¹⁵ |
| 600 | 3×10¹⁷ | −0.334 | −665 | −661 | −684 | −715 | −687 | 2.98×10¹⁵ |
| 600 | 10¹⁸ | −0.273 | −593 | −570 | −625 | −619 | −587 | 9.62×10¹⁵ |
| 600 | 3×10¹⁸ | −0.216 | −501 | −476 | −535 | −525 | −492 | 2.87×10¹⁶ |
| 600 | 10¹⁹ | −0.153 | −398 | −373 | −432 | −421 | −389 | 9.52×10¹⁶ |
| 600 | 3×10¹⁹ | −0.095 | −304 | −278 | −338 | −327 | −296 | 2.81×10¹⁷ |
| 600 | 10²⁰ | −0.028 | −204 | −174 | −236 | −224 | −198 | 8.86×10¹⁷ |
| 600 | 3×10²⁰ | +0.043 | −122 | −79 | −147 | −129 | −112 | 2.27×10¹⁸ |
| 600 | 10²¹ | +0.144 | −65 | +4 | −63 | −22 | −8 | 4.29×10¹⁸ |
| 900 | 10¹⁷ | −0.418 | −230 | −296 | −138 | −468 | −554 | 1.28×10¹⁶ |
| 900 | 3×10¹⁷ | −0.414 | −241 | −311 | −153 | −475 | −552 | 1.34×10¹⁶ |
| 900 | 10¹⁸ | −0.400 | −282 | −360 | −209 | −493 | −542 | 1.56×10¹⁶ |
| 900 | 3×10¹⁸ | −0.363 | −371 | −422 | −337 | −502 | −510 | 2.39×10¹⁶ |
| 900 | 10¹⁹ | −0.287 | −419 | −404 | −428 | −447 | −430 | 6.17×10¹⁶ |
| 900 | 3×10¹⁹ | −0.203 | −354 | −323 | −372 | −359 | −339 | 1.77×10¹⁷ |
| 900 | 10²⁰ | −0.107 | −257 | −221 | −274 | −255 | −237 | 5.61×10¹⁷ |
| 900 | 3×10²⁰ | −0.012 | −168 | −127 | −182 | −160 | −143 | 1.47×10¹⁸ |
| 900 | 10²¹ | +0.111 | −76 | −34 | −82 | −51 | −34 | 3.12×10¹⁸ |

With four different tenths of the k-points left out of the fit, the mean S at 300 K and 10¹⁹ electrons per cm³ is −355.1, −355.3, −355.0 and −354.1.

### Limits

The error bar on a Seebeck coefficient from the bands alone is its largest change when a tenth of the k-points is left out of the fit. That covers the sampling alone, and not the functional or the model. Along [1 1 −1] the electrons' mass is over 3, so their motion that way would be by hopping, and band transport's values along it aren't to be believed. Two of the holes' bands meet within 0.1 eV of the edge. The series rounds such a crossing, which can move the mass by more than its error bar. Spin–orbit coupling is left out of F1-2, though heavy elements make up much of a band edge in the run that relaxed the cell, so that side's mass is uncertain. U − J is 1.7 eV on Ru d, as fixed by matching HSE06's moment in this compound. The moments were started parallel, as in the lowest of the calculated orders that fit this cell, and the cell ended with 4.0 μB. That state is kept at every temperature. That parts the two spins' edges by 489 meV for holes and over 1.2 eV for electrons. Once heat disorders the moments both spins would count alike, which can double a band's effective density of states and add up to (k/e) ln 2 to the size of its Seebeck coefficient. Any open shell's filling is the one in which the run settled, and wasn't compared with others. No power factor is given. Moments that heat has disordered would scatter the carriers and change their bands, which this calculation leaves out. The holes are so heavy that they may hop, and the Seebeck coefficient of a band then doesn't apply. The bands are taken as rigid, and as they are at 0 K. Whether the crystal can be doped so far, or survives these temperatures, isn't decided here.
